# Powder patterns and thermal motion: Cs6KTlZn6Au4Cl24, polymorph F1

DFT here is VASP in r²SCAN+rVV10.

The nominal charges in Cs6KTlZn6Au4Cl24 are Cs +1, K +1, Tl +1, Zn +2, Au +1 and Cl -1.

The phonons here are calculated in the learned interatomic potential that was used for the structure search.

A powder pattern is how a laboratory would recognise the phase. The lines' places follow from the cell by Bragg's law, λ = 2d sin θ, and their strengths from the structure factor F = Σ f·exp(−2π² g·U·g)·exp(2πi g·r), summed over the atoms. Here g is the reciprocal vector of length 1/d, r an atom's place, U its tensor of mean square displacements, and f its scattering strength. For X-rays f starts at the atomic number and falls with sin θ/λ, and for neutrons it's a fixed length, which doesn't grow with the atomic number. Both come from standard tables for neutral, natural atoms. The wavelength is set to λ = 1.5406 Å (copper Kα₁) throughout.

Polymorph F1's values are those of ordering F1-1 (P1, 42 atoms) alone. It stands for 100% of the weight at 300 K, which is its own and that of any other orderings that weren't calculated and are assigned to it. It is periodic, so disorder among the sites isn't included.

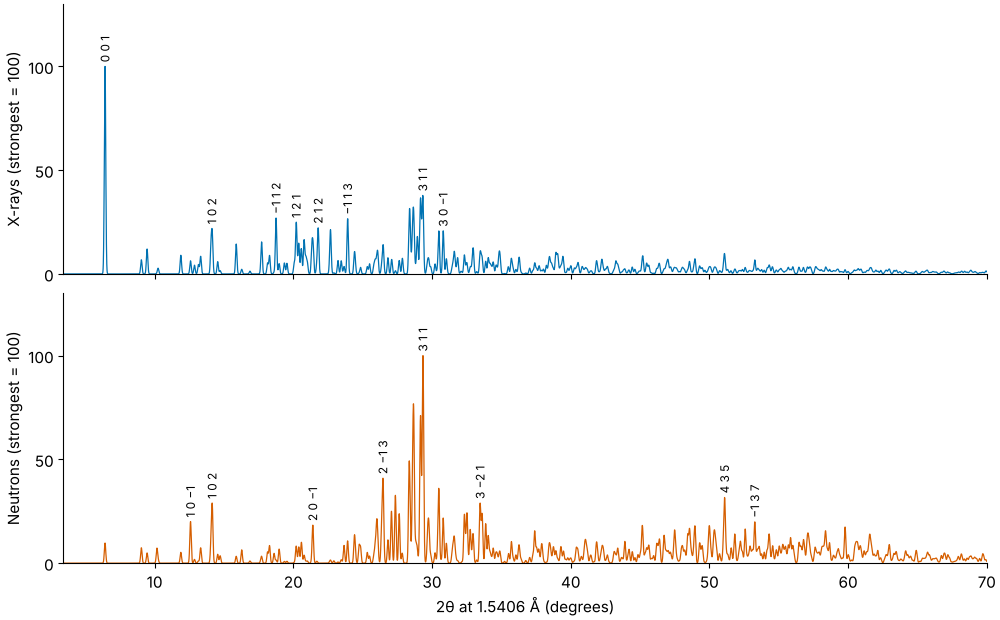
The calculated powder pattern of F1, for X-rays (top) and neutrons (bottom). Lines are given a full width of 0.12°, and some strong peaks are labelled, in the conventional cell of F1, by the reflection that adds the most at their top.

## Polymorph F1

DFT's static cell, in P1, has a = 9.503, b = 9.749 and c = 14.055 Å, with α = 81.7°, β = 77.1° and γ = 89.6°. The thermal strain comes from the learned potential's phonons in twelve strained cells. To first order it is the elastic compliance times Σ E·γ/V, where E is a mode's energy with its zero-point part, γ its Grüneisen tensor and V the volume. At 300 K that gives 0.95%, 1.46% and 1.58% along a, b and c. The cell then has a = 9.593, b = 9.892 and c = 14.277 Å, with α = 81.3°, β = 77.1° and γ = 89.9°, which is 3.9% larger in volume. The fractional coordinates are left as DFT's.

### Thermal motion

An atom of mass m has U = Σ E·e·e*/(m·ω²), averaged over the mesh's wave vectors and summed over the branches, where E is a mode's energy with its zero-point part and e the atom's part of its eigenvector. These come from the learned potential's harmonic phonons, on a mesh of 8×8×6. A finite mesh misses a little of the longest waves' motion. At 300 K the distinct sites have the following, in Å², with B = 8π²U for the mean.

| Element and Wyckoff letter | x | y | z | Least U | Middle | Greatest | Mean U | B |
| --- | --- | --- | --- | --- | --- | --- | --- | --- |
| Cl a | 0.7205 | 0.6573 | 0.7413 | 0.0380 | 0.0441 | 0.0580 | 0.0467 | 3.69 |
| Cl a | 0.2392 | 0.7059 | 0.4529 | 0.0276 | 0.0404 | 0.0709 | 0.0463 | 3.66 |
| Cl a | 0.1387 | 0.7043 | 0.7267 | 0.0314 | 0.0412 | 0.0527 | 0.0418 | 3.30 |
| Cl a | 0.9793 | 0.1673 | 0.7740 | 0.0284 | 0.0448 | 0.0902 | 0.0545 | 4.30 |
| Cl a | 0.8345 | 0.5761 | 0.0435 | 0.0357 | 0.0460 | 0.0988 | 0.0602 | 4.75 |
| Cl a | 0.5188 | 0.7666 | 0.1792 | 0.0291 | 0.0462 | 0.0719 | 0.0491 | 3.87 |
| Cl a | 0.3956 | 0.6962 | 0.9439 | 0.0306 | 0.0425 | 0.0579 | 0.0437 | 3.45 |
| Cl a | 0.7052 | 0.9406 | 0.9296 | 0.0300 | 0.0334 | 0.0404 | 0.0346 | 2.73 |
| Cl a | 0.1895 | 0.3337 | 0.9098 | 0.0337 | 0.0413 | 0.0578 | 0.0443 | 3.49 |
| Cl a | 0.5818 | 0.2862 | 0.8272 | 0.0311 | 0.0347 | 0.0548 | 0.0402 | 3.17 |
| Cl a | 0.4417 | 0.2935 | 0.1451 | 0.0431 | 0.0556 | 0.0651 | 0.0546 | 4.31 |
| Cl a | 0.3310 | 0.0223 | 0.0313 | 0.0285 | 0.0394 | 0.0458 | 0.0379 | 2.99 |
| Cl a | 0.0781 | 0.3100 | 0.3724 | 0.0272 | 0.0417 | 0.0557 | 0.0415 | 3.28 |
| Cl a | 0.6934 | 0.3084 | 0.5246 | 0.0347 | 0.0395 | 0.0525 | 0.0423 | 3.34 |
| Cl a | 0.7777 | 0.3306 | 0.2527 | 0.0288 | 0.0329 | 0.0593 | 0.0404 | 3.19 |
| Cl a | 0.1313 | 0.6850 | 0.1793 | 0.0434 | 0.0536 | 0.0721 | 0.0564 | 4.45 |
| Cl a | 0.5135 | 0.0475 | 0.3454 | 0.0308 | 0.0393 | 0.0697 | 0.0466 | 3.68 |
| Cl a | 0.9386 | 0.0218 | 0.1509 | 0.0291 | 0.0471 | 0.0582 | 0.0448 | 3.54 |
| Cl a | 0.8480 | 0.9981 | 0.4309 | 0.0249 | 0.0357 | 0.0387 | 0.0331 | 2.61 |
| Cl a | 0.6940 | 0.6705 | 0.3999 | 0.0277 | 0.0433 | 0.0776 | 0.0495 | 3.91 |
| Cl a | 0.4972 | 0.8297 | 0.5850 | 0.0283 | 0.0308 | 0.0560 | 0.0384 | 3.03 |
| Cl a | 0.3439 | 0.0320 | 0.7757 | 0.0267 | 0.0367 | 0.0433 | 0.0356 | 2.81 |
| Cl a | 0.1731 | 0.0363 | 0.5554 | 0.0274 | 0.0312 | 0.1018 | 0.0534 | 4.22 |
| Cl a | 0.3038 | 0.3623 | 0.6155 | 0.0312 | 0.0447 | 0.0530 | 0.0429 | 3.39 |
| K a | 0.4163 | 0.5398 | 0.7493 | 0.0357 | 0.0373 | 0.0659 | 0.0463 | 3.65 |
| Zn a | 0.5002 | 0.8499 | 0.0218 | 0.0298 | 0.0320 | 0.0454 | 0.0357 | 2.82 |
| Zn a | 0.8419 | 0.2457 | 0.3922 | 0.0287 | 0.0311 | 0.0417 | 0.0338 | 2.67 |
| Zn a | 0.2015 | 0.1562 | 0.6815 | 0.0312 | 0.0336 | 0.0392 | 0.0347 | 2.74 |
| Zn a | 0.6334 | 0.8954 | 0.4232 | 0.0276 | 0.0324 | 0.0373 | 0.0324 | 2.56 |
| Zn a | 0.3672 | 0.1831 | 0.8883 | 0.0311 | 0.0361 | 0.0388 | 0.0353 | 2.79 |
| Zn a | 0.2542 | 0.8144 | 0.5797 | 0.0282 | 0.0328 | 0.0389 | 0.0333 | 2.63 |
| Cs a | 0.7289 | 0.0158 | 0.6839 | 0.0269 | 0.0372 | 0.0651 | 0.0431 | 3.40 |
| Cs a | 0.7834 | 0.2490 | 0.0037 | 0.0299 | 0.0355 | 0.0714 | 0.0456 | 3.60 |
| Cs a | 0.0536 | 0.8559 | 0.9458 | 0.0334 | 0.0394 | 0.0545 | 0.0425 | 3.35 |
| Cs a | 0.1992 | 0.9856 | 0.2877 | 0.0279 | 0.0384 | 0.0495 | 0.0386 | 3.05 |
| Cs a | 0.9648 | 0.4787 | 0.5957 | 0.0399 | 0.0449 | 0.0892 | 0.0580 | 4.58 |
| Cs a | 0.4401 | 0.4184 | 0.3650 | 0.0333 | 0.0371 | 0.0722 | 0.0476 | 3.75 |
| Au a | 0.7743 | 0.6122 | 0.8934 | 0.0295 | 0.0384 | 0.0620 | 0.0433 | 3.42 |
| Au a | 0.7342 | 0.8861 | 0.1740 | 0.0269 | 0.0408 | 0.0576 | 0.0418 | 3.30 |
| Au a | 0.4272 | 0.4923 | 0.0420 | 0.0315 | 0.0356 | 0.0584 | 0.0419 | 3.31 |
| Au a | 0.9076 | 0.6827 | 0.2818 | 0.0344 | 0.0440 | 0.0491 | 0.0425 | 3.35 |
| Tl a | 0.0905 | 0.3910 | 0.1393 | 0.0391 | 0.0451 | 0.0646 | 0.0496 | 3.92 |

| T (K) | Mean U of Cl | Mean U of K | Mean U of Zn | Mean U of Cs | Mean U of Au | Mean U of Tl |
| --- | --- | --- | --- | --- | --- | --- |
| 0 | 0.0048 | 0.0053 | 0.0032 | 0.0031 | 0.0024 | 0.0027 |
| 100 | 0.0159 | 0.0163 | 0.0119 | 0.0156 | 0.0143 | 0.0167 |
| 200 | 0.0303 | 0.0311 | 0.0230 | 0.0307 | 0.0283 | 0.0331 |
| 300 | 0.0449 | 0.0463 | 0.0342 | 0.0459 | 0.0424 | 0.0496 |
| 400 | 0.0597 | 0.0615 | 0.0455 | 0.0611 | 0.0564 | 0.0661 |
| 600 | 0.0893 | 0.0920 | 0.0681 | 0.0916 | 0.0846 | 0.0991 |
| 900 | 0.1338 | 0.1379 | 0.1021 | 0.1374 | 0.1269 | 0.1487 |

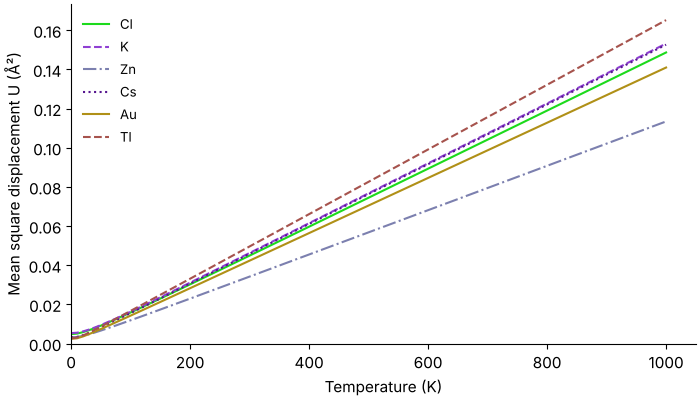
The harmonic mean square displacement along one direction in F1, averaged over directions and over each element's atoms. What remains at 0 K is zero-point motion.

### The strongest X-ray line, worked through

For 0 0 1, d = 13.7475 Å, so 2θ = 6.42° and sin θ/λ = 0.0364 per Å. Each element's sum is over its atoms in the calculated cell of 42, and holds their phases and thermal factors.

| Element | f (electrons) | Sum, real part | Imaginary part |
| --- | --- | --- | --- |
| Cl | 16.74 | −0.225 | −0.110 |
| K | 18.55 | −0.004 | −0.994 |
| Zn | 29.67 | −1.201 | −0.804 |
| Cs | 54.18 | −0.179 | −0.068 |
| Au | 78.41 | 2.001 | 1.503 |
| Tl | 80.33 | 0.638 | 0.764 |

Adding f times each sum gives |F| = 206.2 electrons. The line's strength is |F|² times the number of equivalent reflections, 2, times the Lorentz and polarisation factor (1 + cos²2θ)/(sin²θ·cos θ) = 634.0. Neutrons have the same form without the factor 1 + cos²2θ.

### Lines

From 2θ = 3.1° to 70°, 717 distinct reflections reach 1% of the strongest for X-rays or for neutrons. These are the 150 strongest. Reflections that overlap are listed apart.

| h k l | d (Å) | 2θ (°) | Equivalents | X-ray F (electrons) | X-ray strength (strongest = 100) | Neutron F (fm) | Neutron strength (strongest = 100) |
| --- | --- | --- | --- | --- | --- | --- | --- |
| 0 0 1 | 13.7475 | 6.42 | 2 | 206.2 | 100.0 | 13.8 | 15.0 |
| 0 1 0 | 9.7721 | 9.04 | 2 | 76.0 | 6.8 | 17.0 | 11.5 |
| 1 0 0 | 9.3458 | 9.46 | 2 | 105.5 | 12.0 | 14.5 | 7.6 |
| 1 0 1 | 8.6953 | 10.16 | 2 | 15.5 | 0.2 | 18.5 | 10.7 |
| 0 1 −1 | 7.4374 | 11.89 | 2 | 115.0 | 9.0 | 18.7 | 8.1 |
| 1 0 −1 | 7.0265 | 12.59 | 2 | 102.2 | 6.3 | 38.9 | 31.0 |
| 1 1 0 | 6.6428 | 13.32 | 2 | 125.3 | 8.5 | 25.0 | 11.4 |
| 1 −1 1 | 6.2904 | 14.07 | 2 | 165.3 | 13.2 | 29.9 | 14.7 |
| 1 0 2 | 6.2517 | 14.16 | 2 | 192.5 | 17.7 | 50.2 | 40.9 |
| 1 1 2 | 5.5755 | 15.88 | 2 | 195.4 | 14.4 | 19.9 | 5.1 |
| 1 1 −1 | 5.4407 | 16.28 | 2 | 79.0 | 2.2 | 28.3 | 9.9 |
| 1 −1 2 | 5.0033 | 17.71 | 2 | 224.8 | 15.3 | 21.3 | 4.7 |
| 0 2 0 | 4.8861 | 18.14 | 2 | 134.3 | 5.2 | 28.7 | 8.2 |
| 0 2 1 | 4.8480 | 18.29 | 2 | 177.0 | 8.9 | 36.4 | 13.0 |
| 2 0 1 | 4.7641 | 18.61 | 2 | 50.6 | 0.7 | 27.7 | 7.3 |
| −1 1 2 | 4.7276 | 18.75 | 2 | 316.7 | 26.9 | 15.5 | 2.3 |
| 2 0 0 | 4.6729 | 18.98 | 2 | 138.0 | 5.0 | 33.9 | 10.5 |
| 0 2 −1 | 4.3934 | 20.20 | 2 | 199.8 | 9.2 | 21.2 | 3.6 |
| 1 2 1 | 4.3868 | 20.23 | 2 | 231.5 | 12.3 | 17.5 | 2.5 |
| 1 1 3 | 4.3521 | 20.39 | 2 | 250.2 | 14.1 | 35.3 | 9.9 |
| 0 2 2 | 4.3117 | 20.58 | 2 | 159.7 | 5.6 | 44.5 | 15.4 |
| 2 −1 0 | 4.2723 | 20.77 | 2 | 253.0 | 13.9 | 16.3 | 2.0 |
| 2 1 0 | 4.1613 | 21.34 | 2 | 246.2 | 12.5 | 14.3 | 1.5 |
| 2 0 −1 | 4.1482 | 21.40 | 2 | 130.4 | 3.5 | 59.1 | 25.3 |
| 1 −2 1 | 4.1429 | 21.43 | 2 | 217.7 | 9.7 | 19.6 | 2.8 |
| 2 1 2 | 4.0747 | 21.79 | 2 | 330.7 | 21.5 | 0.9 | 0.0 |
| 1 −1 3 | 3.9162 | 22.69 | 2 | 297.7 | 16.0 | 16.7 | 1.8 |
| −1 2 2 | 3.7586 | 23.65 | 2 | 147.3 | 3.6 | 47.1 | 13.2 |
| 0 2 −2 | 3.7187 | 23.91 | 2 | 268.6 | 11.7 | 43.2 | 10.9 |
| −1 1 3 | 3.7165 | 23.92 | 2 | 278.3 | 12.5 | 21.5 | 2.7 |
| 1 −2 2 | 3.6454 | 24.40 | 2 | 227.0 | 8.0 | 53.9 | 16.3 |
| 0 2 3 | 3.6366 | 24.46 | 2 | 172.5 | 4.6 | 38.3 | 8.2 |
| 2 1 3 | 3.5958 | 24.74 | 2 | 46.5 | 0.3 | 47.9 | 12.6 |
| 1 2 3 | 3.5804 | 24.85 | 2 | 144.7 | 3.1 | 45.3 | 11.1 |
| 2 0 −2 | 3.5133 | 25.33 | 2 | 156.6 | 3.5 | 39.1 | 8.0 |
| 2 −2 0 | 3.4356 | 25.91 | 2 | 160.2 | 3.5 | 39.8 | 7.9 |
| −2 1 2 | 3.4224 | 26.01 | 2 | 213.0 | 6.2 | 73.9 | 27.1 |
| 0 1 4 | 3.4125 | 26.09 | 2 | 253.4 | 8.7 | 51.1 | 12.9 |
| 2 −2 1 | 3.3784 | 26.36 | 2 | 116.6 | 1.8 | 61.0 | 18.0 |
| 2 −1 3 | 3.3659 | 26.46 | 2 | 234.7 | 7.2 | 95.2 | 43.5 |
| 2 2 2 | 3.3616 | 26.49 | 2 | 234.0 | 7.2 | 63.3 | 19.2 |
| 2 2 0 | 3.3214 | 26.82 | 2 | 247.8 | 7.8 | 60.9 | 17.4 |
| 1 2 −2 | 3.2920 | 27.06 | 2 | 54.4 | 0.4 | 67.2 | 20.8 |
| −2 2 1 | 3.2896 | 27.08 | 2 | 194.1 | 4.7 | 60.6 | 16.9 |
| 0 3 0 | 3.2574 | 27.36 | 2 | 113.0 | 1.6 | 105.9 | 50.6 |
| −1 2 3 | 3.2254 | 27.63 | 2 | 232.7 | 6.5 | 91.2 | 36.8 |
| 2 1 −2 | 3.2009 | 27.85 | 2 | 185.5 | 4.0 | 41.2 | 7.4 |
| 1 −1 4 | 3.1459 | 28.35 | 2 | 279.7 | 8.9 | 114.0 | 54.7 |
| 2 −2 2 | 3.1452 | 28.35 | 2 | 307.7 | 10.7 | 47.5 | 9.5 |
| 0 3 2 | 3.1385 | 28.42 | 2 | 410.1 | 18.9 | 76.8 | 24.7 |
| 1 3 1 | 3.1197 | 28.59 | 2 | 203.3 | 4.6 | 68.0 | 19.2 |
| 1 −2 3 | 3.1185 | 28.60 | 2 | 226.2 | 5.7 | 78.4 | 25.4 |
| 3 0 0 | 3.1153 | 28.63 | 2 | 296.2 | 9.7 | 53.3 | 11.8 |
| 2 2 3 | 3.1115 | 28.67 | 2 | 152.1 | 2.6 | 92.5 | 35.3 |
| 0 2 −3 | 3.1099 | 28.68 | 2 | 43.5 | 0.2 | 79.4 | 26.0 |
| 1 −3 0 | 3.1088 | 28.69 | 2 | 399.6 | 17.6 | 92.8 | 35.5 |
| 0 1 −4 | 3.0950 | 28.82 | 2 | 160.8 | 2.8 | 55.8 | 12.7 |
| 2 1 4 | 3.0855 | 28.91 | 2 | 226.2 | 5.6 | 47.3 | 9.1 |
| −1 3 1 | 3.0812 | 28.96 | 2 | 353.9 | 13.5 | 25.7 | 2.7 |
| 0 3 −1 | 3.0645 | 29.12 | 2 | 262.1 | 7.3 | 63.3 | 16.1 |
| 1 2 4 | 3.0585 | 29.17 | 2 | 539.1 | 30.9 | 158.3 | 100.0 |
| 2 2 −1 | 3.0486 | 29.27 | 2 | 317.1 | 10.6 | 31.0 | 3.8 |
| 1 3 0 | 3.0441 | 29.32 | 2 | 160.2 | 2.7 | 58.0 | 13.3 |
| 0 2 4 | 3.0425 | 29.33 | 2 | 218.1 | 5.0 | 76.8 | 23.3 |
| 1 3 2 | 3.0406 | 29.35 | 2 | 272.3 | 7.8 | 62.8 | 15.5 |
| 3 1 1 | 3.0405 | 29.35 | 2 | 410.3 | 17.7 | 151.5 | 90.6 |
| 3 −1 1 | 3.0379 | 29.38 | 2 | 109.9 | 1.3 | 65.0 | 16.7 |
| −1 1 4 | 3.0065 | 29.69 | 2 | 209.0 | 4.5 | 71.8 | 19.9 |
| 3 1 2 | 2.9990 | 29.77 | 2 | 185.2 | 3.5 | 61.0 | 14.3 |
| 3 −1 0 | 2.9976 | 29.78 | 2 | 145.4 | 2.2 | 53.4 | 10.9 |
| 2 0 −3 | 2.9553 | 30.22 | 2 | 220.8 | 4.8 | 45.5 | 7.7 |
| 3 −1 2 | 2.9361 | 30.42 | 2 | 47.9 | 0.2 | 50.5 | 9.4 |
| −2 1 3 | 2.9292 | 30.49 | 2 | 459.5 | 20.5 | 118.9 | 51.9 |
| 3 0 −1 | 2.9004 | 30.80 | 2 | 424.5 | 17.1 | 91.7 | 30.3 |
| 2 −1 4 | 2.8796 | 31.03 | 2 | 274.8 | 7.0 | 63.3 | 14.2 |
| 1 3 3 | 2.8380 | 31.50 | 2 | 188.4 | 3.2 | 50.2 | 8.7 |
| −3 1 1 | 2.8306 | 31.58 | 2 | 216.7 | 4.2 | 51.4 | 9.1 |
| 2 −2 3 | 2.8268 | 31.63 | 2 | 272.5 | 6.6 | 50.7 | 8.8 |
| 1 2 −3 | 2.8075 | 31.85 | 2 | 291.8 | 7.5 | 23.0 | 1.8 |
| 1 1 −4 | 2.7667 | 32.33 | 2 | 324.9 | 9.0 | 102.3 | 34.4 |
| 1 −3 2 | 2.7576 | 32.44 | 2 | 140.1 | 1.7 | 47.3 | 7.3 |
| −1 2 4 | 2.7519 | 32.51 | 2 | 220.3 | 4.1 | 79.6 | 20.7 |
| 0 0 5 | 2.7495 | 32.54 | 2 | 98.6 | 0.8 | 69.9 | 15.9 |
| 3 1 −1 | 2.7330 | 32.74 | 2 | 136.1 | 1.5 | 76.1 | 18.6 |
| 3 −1 3 | 2.7294 | 32.79 | 2 | 161.1 | 2.1 | 50.0 | 8.0 |
| 2 −3 0 | 2.7157 | 32.96 | 2 | 226.6 | 4.2 | 70.6 | 15.8 |
| 2 3 1 | 2.7136 | 32.98 | 2 | 298.3 | 7.3 | 38.3 | 4.7 |
| 3 2 1 | 2.6775 | 33.44 | 2 | 217.9 | 3.8 | 85.7 | 22.7 |
| 3 −2 1 | 2.6739 | 33.49 | 2 | 284.9 | 6.4 | 89.8 | 24.8 |
| 2 −3 1 | 2.6650 | 33.60 | 2 | 174.5 | 2.4 | 56.7 | 9.8 |
| −2 3 1 | 2.6634 | 33.62 | 2 | 193.7 | 2.9 | 77.3 | 18.3 |
| 2 0 5 | 2.6450 | 33.86 | 2 | 268.7 | 5.6 | 93.2 | 26.2 |
| 2 3 0 | 2.6308 | 34.05 | 2 | 315.0 | 7.6 | 82.0 | 20.1 |
| 3 0 4 | 2.6213 | 34.18 | 2 | 232.5 | 4.1 | 49.7 | 7.3 |
| 1 −1 5 | 2.6041 | 34.41 | 2 | 275.6 | 5.7 | 61.5 | 11.1 |
| 2 0 −4 | 2.5113 | 35.73 | 2 | 277.6 | 5.3 | 73.0 | 14.6 |
| 2 −1 5 | 2.4731 | 36.30 | 2 | 301.0 | 6.0 | 51.6 | 7.1 |
| 2 2 −3 | 2.4025 | 37.40 | 2 | 192.6 | 2.3 | 82.6 | 17.1 |
| 1 4 1 | 2.3940 | 37.54 | 2 | 190.7 | 2.2 | 60.7 | 9.2 |
| 1 4 2 | 2.3730 | 37.88 | 2 | 162.8 | 1.6 | 63.3 | 9.9 |
| 1 1 6 | 2.3691 | 37.95 | 2 | 53.8 | 0.2 | 56.8 | 7.9 |
| 3 0 5 | 2.3401 | 38.44 | 2 | 204.1 | 2.4 | 63.8 | 9.8 |
| −1 4 2 | 2.3205 | 38.77 | 2 | 121.1 | 0.8 | 55.4 | 7.2 |
| 3 −3 1 | 2.2803 | 39.49 | 2 | 146.7 | 1.2 | 55.3 | 7.0 |
| 3 2 −2 | 2.2311 | 40.39 | 2 | 216.4 | 2.5 | 67.2 | 9.9 |
| 1 −4 2 | 2.1890 | 41.21 | 2 | 175.0 | 1.5 | 57.3 | 6.9 |
| 2 −3 4 | 2.1324 | 42.35 | 2 | 189.3 | 1.7 | 63.8 | 8.2 |
| 3 0 6 | 2.0839 | 43.39 | 2 | 240.6 | 2.6 | 70.4 | 9.6 |
| −4 1 2 | 2.0614 | 43.89 | 2 | 150.2 | 1.0 | 64.0 | 7.7 |
| −2 4 3 | 2.0067 | 45.15 | 2 | 285.0 | 3.3 | 95.4 | 16.4 |
| 0 1 7 | 1.9860 | 45.64 | 2 | 205.0 | 1.7 | 71.0 | 8.9 |
| 2 −4 3 | 1.9546 | 46.42 | 2 | 157.3 | 0.9 | 71.0 | 8.6 |
| 3 4 1 | 1.9427 | 46.72 | 2 | 194.7 | 1.4 | 97.2 | 16.0 |
| 2 4 −2 | 1.9138 | 47.47 | 2 | 233.8 | 2.0 | 86.4 | 12.3 |
| 2 0 −6 | 1.8951 | 47.97 | 2 | 170.9 | 1.0 | 70.2 | 8.0 |
| 1 −4 4 | 1.8775 | 48.44 | 2 | 161.1 | 0.9 | 83.9 | 11.2 |
| 3 1 7 | 1.8732 | 48.56 | 2 | 238.0 | 2.0 | 94.3 | 14.1 |
| 0 4 −4 | 1.8594 | 48.95 | 2 | 221.8 | 1.7 | 84.3 | 11.1 |
| 4 2 −2 | 1.8584 | 48.97 | 2 | 203.4 | 1.4 | 74.7 | 8.7 |
| 5 −1 0 | 1.8474 | 49.28 | 2 | 170.0 | 1.0 | 68.4 | 7.3 |
| 2 −4 4 | 1.8227 | 50.00 | 2 | 225.9 | 1.7 | 103.6 | 16.3 |
| 3 −3 5 | 1.8110 | 50.35 | 2 | 154.5 | 0.8 | 88.8 | 11.8 |
| 2 3 7 | 1.8079 | 50.44 | 2 | 203.7 | 1.3 | 69.9 | 7.3 |
| 2 5 3 | 1.8054 | 50.51 | 2 | 216.7 | 1.5 | 69.0 | 7.1 |
| 4 3 5 | 1.7857 | 51.11 | 2 | 330.8 | 3.4 | 141.9 | 29.4 |
| 1 −2 7 | 1.7707 | 51.57 | 2 | 79.8 | 0.2 | 84.6 | 10.3 |
| 2 1 8 | 1.7633 | 51.81 | 2 | 182.7 | 1.0 | 71.6 | 7.3 |
| −1 5 4 | 1.7624 | 51.83 | 2 | 134.5 | 0.5 | 92.4 | 12.2 |
| −2 3 6 | 1.7499 | 52.23 | 2 | 163.7 | 0.8 | 91.9 | 11.9 |
| 0 1 8 | 1.7392 | 52.58 | 2 | 236.6 | 1.6 | 107.2 | 16.0 |
| 4 2 −3 | 1.7286 | 52.93 | 2 | 136.5 | 0.5 | 87.0 | 10.4 |
| −1 3 7 | 1.7182 | 53.27 | 2 | 318.8 | 2.8 | 122.6 | 20.5 |
| 5 0 −2 | 1.7086 | 53.59 | 2 | 231.3 | 1.5 | 89.3 | 10.8 |
| 3 −5 1 | 1.6666 | 55.06 | 2 | 157.0 | 0.6 | 76.4 | 7.5 |
| 4 4 0 | 1.6607 | 55.27 | 2 | 163.2 | 0.7 | 76.0 | 7.4 |
| 4 −3 5 | 1.6546 | 55.49 | 2 | 162.5 | 0.7 | 80.2 | 8.2 |
| −5 2 2 | 1.6490 | 55.70 | 2 | 219.0 | 1.2 | 76.1 | 7.4 |
| 1 5 −3 | 1.6443 | 55.87 | 2 | 214.2 | 1.2 | 82.4 | 8.6 |
| 5 1 6 | 1.6405 | 56.01 | 2 | 299.9 | 2.2 | 79.8 | 8.0 |
| 0 6 0 | 1.6287 | 56.45 | 2 | 159.2 | 0.6 | 84.1 | 8.8 |
| 1 6 1 | 1.6206 | 56.76 | 2 | 327.5 | 2.6 | 102.0 | 12.8 |
| 5 −3 3 | 1.6114 | 57.11 | 2 | 211.1 | 1.1 | 91.0 | 10.1 |
| 3 5 5 | 1.5858 | 58.12 | 2 | 133.2 | 0.4 | 77.4 | 7.1 |
| 1 −2 8 | 1.5823 | 58.26 | 2 | 137.4 | 0.4 | 77.3 | 7.1 |
| −1 6 3 | 1.5802 | 58.35 | 2 | 172.6 | 0.7 | 76.9 | 7.0 |
| −4 4 3 | 1.5794 | 58.38 | 2 | 256.1 | 1.5 | 101.2 | 12.1 |
| 2 5 −3 | 1.5459 | 59.77 | 2 | 143.3 | 0.4 | 89.2 | 9.1 |
| 2 3 −6 | 1.5452 | 59.80 | 2 | 193.8 | 0.8 | 106.0 | 12.8 |
| 4 5 2 | 1.5255 | 60.66 | 2 | 180.5 | 0.7 | 86.4 | 8.3 |
| 3 2 9 | 1.5051 | 61.56 | 2 | 240.9 | 1.2 | 90.0 | 8.8 |

## Limits

As a test, six supercells were drawn from the harmonic phonons' own distribution of displacements, with zero-point motion. This is the rms force that the harmonic constants miss in them, as a share of the whole, at the first of 100, 300 and 600 K where it passes 40%. A large share need not shift an element's mean frequency much.

| T (K) | All atoms of F1 | Cl | K | Zn | Cs | Au | Tl |
| --- | --- | --- | --- | --- | --- | --- | --- |
| 300 | 38% | 38% | 56% | 35% | 51% | 31% | 46% |
| 600 | 52% | 54% | 64% | 47% | 64% | 38% | 56% |

Texture, absorption, anomalous scattering and diffuse scattering are left out. Each ordering is periodic, so lines that come only from its order would be weaker, broader or absent in a disordered sample. In F1 52% of the rms force at 600 K isn't harmonic, so its values at that temperature and above are rough. For K in F1 56% of the rms force isn't harmonic at 300 K, so that element's motion is rough from there. No separate long-range electric term is added to the phonons, so the splitting of longitudinal from transverse optical modes is missing at Γ and rough near it.
